# Inelastic neutron scattering: MnVFeCl8, polymorph F3

The nominal charges in MnVFeCl8 are Mn +2, V +4, Fe +2 and Cl -1.

The phonons here are calculated in the learned interatomic potential that was used for the structure search.

A neutron that creates a phonon loses that phonon's energy, so the scattering at each momentum transfer Q maps the spectrum. For one mode of angular frequency ω and eigenvector e, the strength is |Σ b·exp(−Q·U·Q/2)·(Q·e)/√m|²·(n + 1)·ħ/(2ω). Σ runs over the primitive cell's N atoms, b is the natural element's coherent scattering length in pymatgen's table, U the atom's mean square displacement, m its mass and n the mode's occupation. The dynamical matrix is taken at Q with the atoms' positions in its phases, so e already holds the phase factor through which the atoms interfere. S(Q, E) is the sum of the strengths in an energy bin, averaged over the directions of Q, and divided by N and by the bin's width. Modes under 0.1 THz are left out.

Polymorph F3 is an ensemble of orderings. This covers ordering F3-11 (P1, 44 atoms) and ordering F3-1 (P-1, 22 atoms), which stand for 64% and 36% of its weight at 300 K, each for itself and for any uncalculated orderings that are assigned to it.

## Ordering F3-11

The phonons are the learned potential's, from a supercell of 1848 atoms. In each of 40 shells of Q, 0.25 1/Å thick, 100 vectors were drawn at random. The table gives S(Q, E) in thousandths of fm² per meV and atom, averaged over ranges of Q in 1/Å. Empty rows are skipped. Below the optical modes the scattering comes from few of the vectors, and is the least sure. Warming fills the low modes, but its thermal factor also weakens every one-phonon line, so the warm spectrum can lie under the cold one at high energies.

| Energy (meV) | 20 K, Q 0 to 2 | 20 K, Q 2 to 4 | 20 K, Q 4 to 6 | 20 K, Q 6 to 8 | 20 K, Q 8 to 10 | 300 K, Q 2 to 10 |
| --- | --- | --- | --- | --- | --- | --- |
| 0.0 to 1.2 | 0.6 | 101.7 | 206.1 | 13.2 | 11.8 | 679.9 |
| 1.2 to 2.5 | 1.5 | 26.8 | 51.3 | 178.2 | 94.1 | 395.2 |
| 2.5 to 3.7 | 4.6 | 44.4 | 168.7 | 162.8 | 351.9 | 638.7 |
| 3.7 to 4.9 | 6.2 | 83.7 | 221.5 | 339.3 | 479.0 | 795.9 |
| 4.9 to 6.1 | 8.9 | 105.1 | 275.4 | 517.0 | 662.6 | 923.1 |
| 6.1 to 7.4 | 13.0 | 113.5 | 363.0 | 632.5 | 963.6 | 1013.6 |
| 7.4 to 8.6 | 10.8 | 94.6 | 232.3 | 414.8 | 693.2 | 604.9 |
| 8.6 to 9.8 | 8.4 | 75.3 | 178.4 | 324.8 | 510.5 | 418.5 |
| 9.8 to 11.0 | 9.4 | 90.3 | 228.6 | 384.4 | 541.3 | 431.8 |
| 11.0 to 12.3 | 13.6 | 99.0 | 244.0 | 429.4 | 682.0 | 434.8 |
| 12.3 to 13.5 | 15.0 | 113.6 | 302.1 | 522.0 | 793.7 | 486.3 |
| 13.5 to 14.7 | 11.0 | 79.6 | 207.0 | 361.6 | 541.2 | 314.9 |
| 14.7 to 15.9 | 10.2 | 69.0 | 183.3 | 317.7 | 482.8 | 261.0 |
| 15.9 to 17.2 | 8.4 | 58.3 | 154.8 | 267.8 | 388.2 | 206.5 |
| 17.2 to 18.4 | 8.7 | 67.1 | 160.7 | 288.5 | 428.7 | 217.5 |
| 18.4 to 19.6 | 7.1 | 46.8 | 116.3 | 224.1 | 314.4 | 159.4 |
| 19.6 to 20.8 | 8.9 | 74.8 | 178.4 | 323.7 | 498.4 | 234.1 |
| 20.8 to 22.1 | 8.1 | 66.5 | 165.2 | 293.9 | 441.9 | 205.8 |
| 22.1 to 23.3 | 6.7 | 47.2 | 137.4 | 232.3 | 327.0 | 157.4 |
| 23.3 to 24.5 | 4.2 | 31.9 | 82.9 | 147.5 | 222.2 | 99.4 |
| 24.5 to 25.7 | 5.4 | 43.7 | 110.3 | 193.6 | 288.7 | 127.3 |
| 25.7 to 27.0 | 5.1 | 35.5 | 92.5 | 167.6 | 260.3 | 107.3 |
| 27.0 to 28.2 | 5.8 | 42.7 | 102.5 | 197.4 | 298.3 | 120.2 |
| 28.2 to 29.4 | 7.1 | 51.2 | 124.9 | 229.0 | 324.5 | 135.0 |
| 29.4 to 30.6 | 6.5 | 43.5 | 106.3 | 200.5 | 295.4 | 114.0 |
| 30.6 to 31.9 | 6.6 | 38.7 | 100.5 | 184.6 | 263.8 | 101.6 |
| 31.9 to 33.1 | 3.8 | 26.4 | 59.4 | 105.7 | 154.1 | 57.8 |
| 33.1 to 34.3 | 4.2 | 23.8 | 62.1 | 102.6 | 149.4 | 56.5 |
| 34.3 to 35.6 | 6.7 | 38.6 | 89.3 | 169.2 | 246.6 | 89.6 |
| 35.6 to 36.8 | 8.7 | 44.0 | 102.6 | 201.9 | 276.1 | 102.8 |
| 36.8 to 38.0 | 2.6 | 11.7 | 33.5 | 62.7 | 82.6 | 30.8 |
| 38.0 to 39.2 | 3.6 | 13.4 | 42.7 | 71.8 | 104.0 | 36.5 |
| 39.2 to 40.5 | 4.1 | 15.5 | 48.1 | 85.4 | 114.8 | 41.5 |
| 40.5 to 41.7 | 1.4 | 6.2 | 18.6 | 32.1 | 47.6 | 16.2 |
| 41.7 to 42.9 | 1.4 | 7.4 | 21.0 | 35.9 | 51.8 | 17.8 |
| 42.9 to 44.1 | 1.6 | 8.9 | 25.2 | 42.3 | 62.5 | 21.1 |
| 44.1 to 45.4 | 0.7 | 5.1 | 13.4 | 23.2 | 33.5 | 11.2 |
| 45.4 to 46.6 | 0.3 | 1.3 | 4.4 | 8.3 | 9.2 | 3.4 |
| 46.6 to 47.8 | 0.1 | 0.3 | 0.9 | 2.4 | 4.2 | 1.1 |

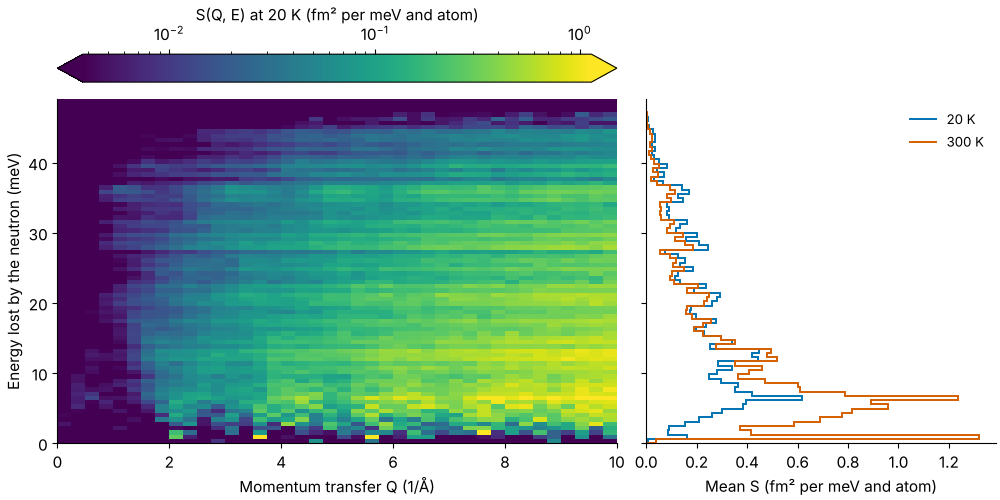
The coherent one-phonon scattering by a powder of ordering F3-11 at 20 K (left, on a logarithmic scale), and its mean over Q from 2 to 10 1/Å at two temperatures (right). The speckle comes from sampling 100 vectors in each shell of Q.

These are the peaks of the mean spectrum at 20 K. A peak is a bin, 0.61 meV wide, that stands over three combined standard errors above the dip between it and any higher one. The search starts after the first bin that lies wholly above 0.1 THz, and at most the ten highest are listed.

| Energy (meV) | THz | S (fm² per meV and atom) | Standard error of S over ten batches of directions |
| --- | --- | --- | --- |
| 6.4 | 1.56 | 0.6184 | ±0.0267 |
| 10.7 | 2.59 | 0.3405 | ±0.0073 |
| 12.0 | 2.89 | 0.4434 | ±0.0063 |
| 13.2 | 3.19 | 0.4477 | ±0.0066 |
| 14.4 | 3.48 | 0.3407 | ±0.0062 |
| 17.5 | 4.22 | 0.2750 | ±0.0063 |
| 21.1 | 5.11 | 0.2936 | ±0.0041 |
| 22.4 | 5.41 | 0.2383 | ±0.0047 |
| 27.9 | 6.74 | 0.2465 | ±0.0044 |
| 29.7 | 7.19 | 0.2031 | ±0.0025 |

## Ordering F3-1

The phonons are the learned potential's, from a supercell of 1782 atoms. In each of 40 shells of Q, 0.25 1/Å thick, 100 vectors were drawn at random. The table gives S(Q, E) in thousandths of fm² per meV and atom, averaged over ranges of Q in 1/Å. Empty rows are skipped. Below the optical modes the scattering comes from few of the vectors, and is the least sure. Warming fills the low modes, but its thermal factor also weakens every one-phonon line, so the warm spectrum can lie under the cold one at high energies.

| Energy (meV) | 20 K, Q 0 to 2 | 20 K, Q 2 to 4 | 20 K, Q 4 to 6 | 20 K, Q 6 to 8 | 20 K, Q 8 to 10 | 300 K, Q 2 to 10 |
| --- | --- | --- | --- | --- | --- | --- |
| 0.0 to 1.2 | 0.5 | 8.1 | 6.6 | 15.9 | 97.2 | 131.1 |
| 1.2 to 2.4 | 1.6 | 35.6 | 81.0 | 139.8 | 277.6 | 586.0 |
| 2.4 to 3.6 | 2.4 | 46.1 | 221.6 | 289.1 | 413.2 | 869.4 |
| 3.6 to 4.8 | 3.4 | 75.0 | 232.7 | 400.8 | 567.7 | 895.2 |
| 4.8 to 6.1 | 7.9 | 101.9 | 280.1 | 415.5 | 780.7 | 917.3 |
| 6.1 to 7.3 | 16.3 | 126.5 | 298.4 | 597.9 | 863.6 | 956.9 |
| 7.3 to 8.5 | 9.5 | 91.4 | 207.0 | 366.4 | 584.3 | 551.0 |
| 8.5 to 9.7 | 9.2 | 79.9 | 198.5 | 356.9 | 569.4 | 474.7 |
| 9.7 to 10.9 | 10.0 | 90.3 | 227.1 | 411.5 | 600.2 | 450.9 |
| 10.9 to 12.1 | 13.6 | 122.3 | 304.4 | 522.4 | 775.6 | 534.1 |
| 12.1 to 13.3 | 11.6 | 91.1 | 245.3 | 421.8 | 630.7 | 397.0 |
| 13.3 to 14.5 | 12.0 | 93.2 | 237.1 | 433.6 | 630.1 | 373.4 |
| 14.5 to 15.7 | 9.9 | 76.2 | 187.2 | 324.9 | 473.3 | 270.3 |
| 15.7 to 17.0 | 5.8 | 52.1 | 120.4 | 209.5 | 313.6 | 168.9 |
| 17.0 to 18.2 | 11.0 | 76.3 | 189.6 | 337.6 | 471.3 | 251.9 |
| 18.2 to 19.4 | 9.0 | 57.3 | 151.1 | 257.0 | 400.3 | 194.7 |
| 19.4 to 20.6 | 6.4 | 50.7 | 128.0 | 245.4 | 317.9 | 168.2 |
| 20.6 to 21.8 | 10.5 | 84.0 | 199.8 | 359.0 | 558.5 | 256.0 |
| 21.8 to 23.0 | 3.8 | 35.8 | 86.4 | 159.4 | 244.1 | 110.8 |
| 23.0 to 24.2 | 6.4 | 47.1 | 121.5 | 211.8 | 305.7 | 143.9 |
| 24.2 to 25.4 | 4.9 | 32.5 | 76.1 | 154.9 | 201.8 | 94.5 |
| 25.4 to 26.6 | 3.4 | 22.2 | 66.8 | 105.2 | 162.6 | 69.2 |
| 26.6 to 27.9 | 8.4 | 61.0 | 147.9 | 262.7 | 384.3 | 167.4 |
| 27.9 to 29.1 | 7.4 | 46.2 | 119.1 | 220.4 | 314.7 | 133.3 |
| 29.1 to 30.3 | 10.3 | 62.0 | 160.0 | 304.9 | 424.1 | 172.5 |
| 30.3 to 31.5 | 4.6 | 26.5 | 73.6 | 132.1 | 195.0 | 73.4 |
| 31.5 to 32.7 | 4.5 | 31.0 | 79.9 | 131.3 | 201.5 | 76.3 |
| 32.7 to 33.9 | 4.1 | 24.4 | 60.9 | 111.8 | 172.6 | 59.9 |
| 33.9 to 35.1 | 5.6 | 27.0 | 73.8 | 127.7 | 190.3 | 69.4 |
| 35.1 to 36.3 | 11.2 | 60.1 | 147.1 | 280.7 | 379.4 | 143.5 |
| 36.3 to 37.5 | 2.4 | 10.5 | 27.1 | 50.2 | 86.3 | 27.4 |
| 37.5 to 38.7 | 3.4 | 11.2 | 32.6 | 62.2 | 89.1 | 30.9 |
| 38.7 to 40.0 | 2.2 | 6.6 | 24.4 | 38.9 | 55.4 | 20.2 |
| 40.0 to 41.2 | 1.2 | 5.1 | 17.8 | 28.2 | 42.7 | 14.6 |
| 41.2 to 42.4 | 1.7 | 10.0 | 28.4 | 48.1 | 72.1 | 24.6 |
| 42.4 to 43.6 | 1.9 | 11.6 | 33.3 | 55.0 | 83.6 | 28.1 |
| 43.6 to 44.8 | 1.9 | 10.1 | 27.7 | 52.1 | 75.6 | 24.5 |
| 44.8 to 46.0 | 0.5 | 3.4 | 8.3 | 12.5 | 25.1 | 7.2 |
| 46.0 to 47.2 | 0.0 | 0.3 | 0.5 | 1.8 | 2.4 | 0.7 |

These are the peaks of the mean spectrum at 20 K. A peak is a bin, 0.61 meV wide, that stands over three combined standard errors above the dip between it and any higher one. The search starts after the first bin that lies wholly above 0.1 THz, and at most the ten highest are listed.

| Energy (meV) | THz | S (fm² per meV and atom) | Standard error of S over ten batches of directions |
| --- | --- | --- | --- |
| 6.4 | 1.54 | 0.5388 | ±0.0261 |
| 8.8 | 2.12 | 0.4102 | ±0.0123 |
| 11.8 | 2.85 | 0.4804 | ±0.0069 |
| 14.2 | 3.44 | 0.4324 | ±0.0080 |
| 17.3 | 4.17 | 0.3177 | ±0.0071 |
| 20.9 | 5.05 | 0.3743 | ±0.0073 |
| 22.7 | 5.49 | 0.2510 | ±0.0079 |
| 26.9 | 6.51 | 0.3105 | ±0.0061 |
| 29.4 | 7.10 | 0.2561 | ±0.0048 |
| 36.0 | 8.71 | 0.2729 | ±0.0040 |

## Limits

As a test, six supercells were drawn from the harmonic phonons' own distribution of displacements, with zero-point motion. This is the rms force that the harmonic constants miss in them, as a share of the whole, at the first of 100, 300 and 600 K where it passes 40%. The test's supercell is smaller than the phonons', and has harmonic constants of its own. A large share need not shift an element's mean frequency much.

| T (K) | All atoms of ordering F3-11 | Cl | V | Mn | Fe |
| --- | --- | --- | --- | --- | --- |
| 600 | 40% | 39% | 37% | 48% | 40% |

| T (K) | All atoms of ordering F3-1 | Cl | V | Mn | Fe |
| --- | --- | --- | --- | --- | --- |
| 600 | 39% | 36% | 37% | 49% | 47% |

The bars cover the sampling alone. Incoherent scattering, absorption, scattering by several phonons and the modes' widths are left out, as is which Q and E an instrument can reach. In ordering F3-11 40% of the rms force at 600 K isn't harmonic, so its values at that temperature and above are rough. For Mn in ordering F3-1 49% of the rms force isn't harmonic at 600 K, so that element's motion is rough from there. No separate long-range electric term is added to the phonons, so the splitting of longitudinal from transverse optical modes is missing at Γ and rough near it. The potential has no spins, and magnetic scattering is left out.
